# The orderings of Na15TaVSbO15 on framework F1

The nominal charges in Na15TaVSbO15 are Na +1, Ta +5, V +5, Sb +5 and O -2. This lists ways in which its elements can be arranged on one framework, each relaxed, atoms and cell together. These energies come from a learned interatomic potential, not from DFT, and are for static structures at zero pressure.

Framework F1 was taken from state S1. In its cell of 33 atoms, V, Sb and Ta share sites, which gives 6 arrangements. With the shared sites taken as alike it has space group Cm, and 2 symmetry operations map the cell on itself. Symmetry leaves 6 distinct ones, and all were relaxed.

The mean cell, in Å and degrees: a 5.702, b 9.713, c 9.713, α 60.8, β 105.9, γ 105.9
Its other atoms, in fractional coordinates:
Na 0.256 0.974 0.594
Na 0.739 0.112 0.464
Na 0.104 0.116 0.802
Na 0.596 0.266 0.662
Na 0.653 0.975 0.975
Na 0.596 0.662 0.266
Na 0.104 0.802 0.116
Na 0.459 0.811 0.455
Na 0.910 0.982 0.280
Na 0.942 0.639 0.639
Na 0.910 0.280 0.982
Na 0.459 0.455 0.811
Na 0.739 0.464 0.112
Na 0.256 0.594 0.974
Na 0.182 0.272 0.272
O 0.074 0.052 0.052
O 0.171 0.237 0.534
O 0.755 0.203 0.202
O 0.171 0.534 0.238
O 0.891 0.486 0.486
O 0.375 0.718 0.718
O 0.499 0.906 0.199
O 0.331 0.052 0.339
O 0.499 0.199 0.906
O 0.331 0.340 0.052
O 0.446 0.538 0.538
O 0.846 0.599 0.868
O 0.688 0.729 0.008
O 0.846 0.868 0.599
O 0.688 0.008 0.729
The shared sites:
1 0.162 0.451 0.451
2 0.412 0.128 0.128
3 0.697 0.786 0.786

Each line gives the elements on the shared sites in that order, the space group before relaxing if it isn't P1, the number of arrangements that symmetry makes the same as this one, the relaxed volume in Å³/atom, and the energy in meV per atom above the lowest state of Na15TaVSbO15 that the search found. 

Sb Ta V, Cm, ×1, 13.51, +65.3
Ta Sb V, Cm, ×1, 13.49, +49.5
Ta V Sb, Cm, ×1, 13.48, +100.6
V Ta Sb, Cm, ×1, 13.52, +7.8
Sb V Ta, Cm, ×1, 13.47, +107.6
V Sb Ta, Cm, ×1, 13.49, 0.0

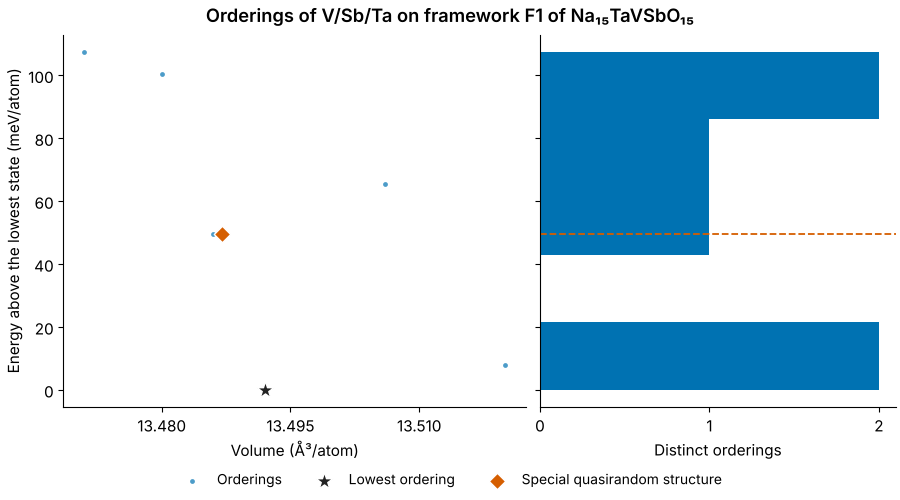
The 6 distinct orderings of V/Sb/Ta in the 33-atom cell of framework F1 lie from 0.0 to +107.6 meV/atom once relaxed. The special quasirandom structure lies at +49.4. The mean over all arrangements is +55.1.
